# The statistical mechanics of Sr3Sn2Mo7O28

The nominal charges in Sr3Sn2Mo7O28 are Sr +2, Sn +4, Mo +6 and O -2. This works out the orderings within each of its polymorphs, which polymorph is lowest at each temperature, and whether it would split into other compounds. These energies come from a learned interatomic potential, not from DFT, and are for static structures at zero pressure. Heights are in meV per atom above the lowest state that the search found. A structure is given by its space group, its conventional cell in Å and degrees, and one atom of each site, with its Wyckoff position and fractional coordinates. Wave vectors and meshes refer to the primitive cell that was calculated, which isn't always the one printed. An atom's neighbours are those within 1.2 times the distance of its nearest, with each distance scaled by the two atoms' covalent radii, and any within the sum of those radii.

## Exchanges

The energy in eV to exchange two atoms and relax, from the cheapest to the dearest exchange tried:
In S1, in a cell of 40 atoms: Sr with Mo, 0.42 to 6.87; Sr with Sn, 1.56 to 2.51; Mo with Sn, 0.03 to 4.69.
In S33, in a cell of 40 atoms: Sr with Mo, 1.43 to 9.38; Sr with Sn, 1.51 to 4.82; Mo with Sn, 2.94 to 5.29.
In S37, in a cell of 40 atoms: Sr with Mo, 2.64 to 10.10; Sr with Sn, 1.54 to 1.73; Mo with Sn, 1.50 to 5.03.
In S44, in a cell of 40 atoms: Sr with Mo, 0.51 to 7.18; Sr with Sn, 1.50 to 2.87; Mo with Sn, 0.33 to 3.23.
In S45, in a cell of 40 atoms: Sr with Mo, 0.96 to 8.18; Sr with Sn, 1.47 to 2.15; Mo with Sn, 1.71 to 5.23.
In S46, in a cell of 40 atoms: Sr with Mo, 2.28 to 5.79; Sr with Sn, 0.78 to 6.07; Mo with Sn, 1.20 to 4.00.
In S55, in a cell of 40 atoms: Sr with Mo, 1.58 to 10.29; Sr with Sn, 1.43 to 1.88; Mo with Sn, 2.02 to 5.28.
In S57, in a cell of 40 atoms: Sr with Mo, 1.27 to 9.57; Sr with Sn, 1.28 to 2.09; Mo with Sn, 2.90 to 5.58.
In S61, in a cell of 40 atoms: Sr with Mo, 1.73 to 7.29; Sr with Sn, 1.45 to 6.14; Mo with Sn, 1.57 to 4.29.
In S62, in a cell of 40 atoms: Sr with Mo, -0.04 to 10.18; Sr with Sn, 0.69 to 5.11; Mo with Sn, 2.61 to 4.94.
In S66, in a cell of 40 atoms: Sr with Mo, 1.84 to 5.92; Sr with Sn, 1.21 to 3.33; Mo with Sn, 2.15 to 5.32.
In S68, in a cell of 40 atoms: Sr with Mo, 1.56 to 8.03; Sr with Sn, 1.93 to 5.16; Mo with Sn, 2.61 to 4.57.

## Framework F1

Framework F1 was taken from state S1. In its cell of 40 atoms, Mo and Sn share sites, which gives 36 arrangements. With the shared sites taken as alike it has space group P1, and 1 symmetry operations map the cell on itself. Symmetry leaves 36 distinct ones, and all were relaxed. In 6 the atoms left the framework as they relaxed.

The lowest ordering of F1:
P1; a 7.398, b 7.432, c 10.074, α 110.0, β 90.1, γ 100.1
Sr 0.116 0.667 0.844
Sr 0.349 0.575 0.164
Sr 0.844 0.945 0.164
Sn 0.564 0.102 0.785
Sn 0.679 0.315 0.505
Mo 0.209 0.801 0.504
Mo 0.169 0.301 0.518
Mo 0.573 0.617 0.804
Mo 0.785 0.399 0.150
Mo 0.325 0.055 0.220
Mo 0.714 0.817 0.501
Mo 0.067 0.105 0.806
O 0.513 0.934 0.189
O 0.554 0.646 0.378
O 0.724 0.030 0.443
O 0.705 0.606 0.152
O 0.416 0.235 0.424
O 0.318 0.483 0.657
O 0.995 0.036 0.947
O 0.140 0.105 0.586
O 0.421 0.549 0.919
O 0.688 0.214 0.986
O 0.448 0.907 0.590
O 0.247 0.862 0.351
O 0.614 0.325 0.708
O 0.500 0.845 0.830
O 0.377 0.237 0.147
O 0.103 0.160 0.327
O 0.211 0.554 0.432
O 0.018 0.448 0.139
O 0.921 0.745 0.436
O 0.794 0.998 0.701
O 0.784 0.686 0.902
O 0.673 0.605 0.608
O 0.020 0.337 0.844
O 0.158 0.861 0.100
O 0.958 0.387 0.567
O 0.751 0.311 0.298
O 0.101 0.833 0.677
O 0.315 0.158 0.846
Sr has 7 or 8 O at 2.42–2.93 Å (uncounted ones from 2.94); Sn has 6 O at 2.01–2.14 Å; Mo has 4 or 5 O at 1.71–2.18 Å (uncounted ones from 2.25).
Volume 12.78 Å³/atom. Energy 0.0 meV/atom.

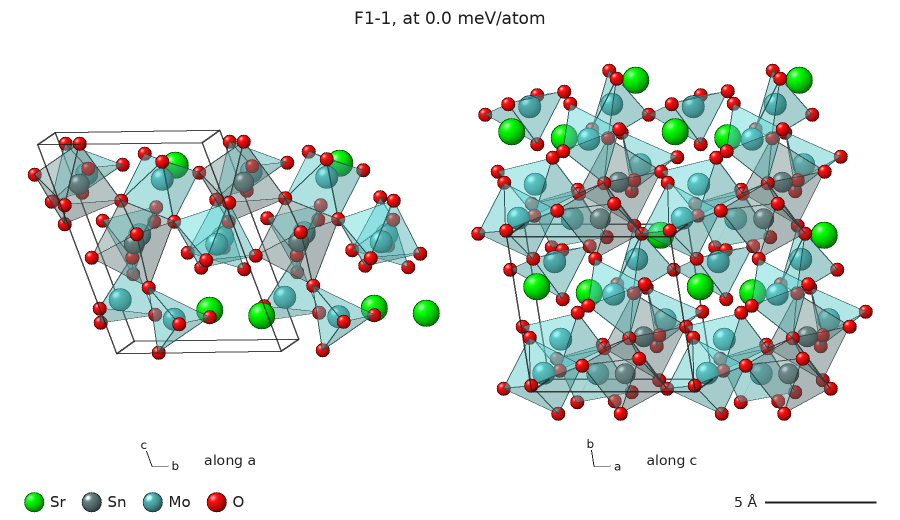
F1-1, at 0.0 meV/atom, seen along a (left) and along c (right), with its conventional cell outlined. Polyhedra are drawn round Sn and Mo, and the bonds of Sr are left out.

The special quasirandom structure of F1, relaxed:
P1; a 7.442, b 7.488, c 10.127, α 69.4, β 80.9, γ 79.8
Sr 0.127 0.160 0.159
Sr 0.325 0.605 0.891
Sr 0.832 0.213 0.850
Sn 0.565 0.677 0.210
Sn 0.072 0.668 0.201
Mo 0.205 0.702 0.496
Mo 0.148 0.212 0.481
Mo 0.580 0.165 0.206
Mo 0.787 0.767 0.837
Mo 0.313 0.204 0.782
Mo 0.662 0.185 0.497
Mo 0.704 0.665 0.507
O 0.501 0.282 0.817
O 0.543 0.710 0.636
O 0.724 0.404 0.555
O 0.717 0.549 0.855
O 0.432 0.208 0.572
O 0.319 0.167 0.348
O 0.025 0.930 0.044
O 0.137 0.470 0.415
O 0.454 0.340 0.082
O 0.702 0.804 0.003
O 0.450 0.671 0.414
O 0.238 0.497 0.650
O 0.619 0.361 0.304
O 0.496 0.968 0.185
O 0.360 0.955 0.843
O 0.102 0.179 0.669
O 0.200 0.889 0.560
O 0.020 0.743 0.823
O 0.912 0.689 0.560
O 0.789 0.690 0.297
O 0.800 0.166 0.117
O 0.664 0.996 0.411
O 0.055 0.493 0.108
O 0.138 0.273 0.900
O 0.948 0.179 0.424
O 0.736 0.995 0.689
O 0.113 0.826 0.323
O 0.348 0.674 0.129
Sr has 6 to 8 O at 2.34–2.91 Å (uncounted ones from 2.85); Sn has 6 O at 1.90–2.22 Å; Mo has 4 to 6 O at 1.70–2.19 Å (uncounted ones from 2.23).
Volume 12.93 Å³/atom. Energy +117.2 meV/atom.

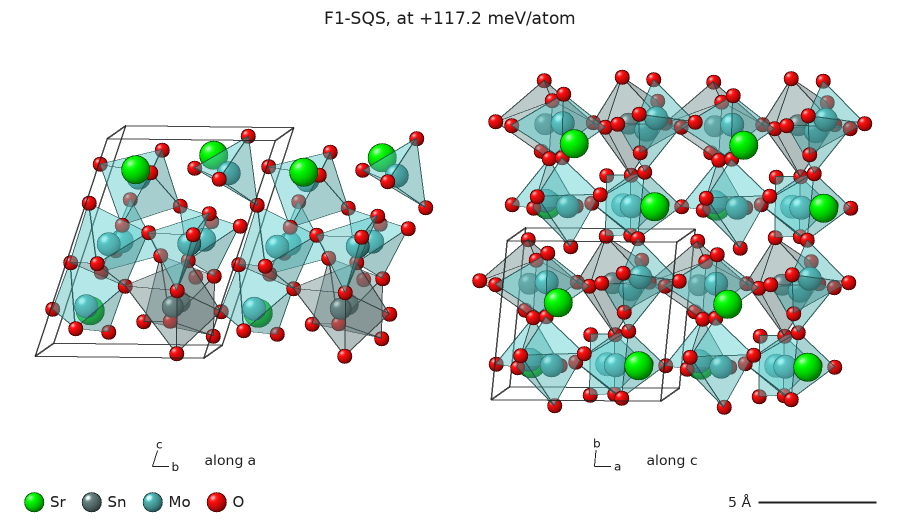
F1-SQS, at +117.2 meV/atom, seen along a (left) and along c (right), with its conventional cell outlined. Polyhedra are drawn round Sn and Mo, and the bonds of Sr are left out.

## Competing phases

110 phases of these elements were relaxed in the same potential. They are known or predicted structures, some with an element swapped. The lowest mixture of them with the composition Sr3Sn2Mo7O28, by shares of the atoms, with formation energies in eV per atom:
0.4500 of SrMoO4 (I41/a), -2.6831
0.4000 of MoO3 (P21/c), -1.9092
0.1500 of SnO2 (P42/mnm), -1.9610
The mixture's formation energy is -2.2652 and that of the lowest state of Sr3Sn2Mo7O28 is -2.2072 eV per atom, so the crystal lies 58.0 meV/atom above the mixture at 0 K, without zero-point energy. At 0 K in this potential, Sr3Sn2Mo7O28 is unstable against decomposition into SrMoO4, MoO3 and SnO2. A competing phase that the list lacks would raise that height.

Other phases, with the space group that each started in, its formation energy in eV per atom and its height in meV per atom above that mixture's plane, which isn't unique, as the mixture has fewer phases than elements:
Mo17O47 (Pba2) -1.929, 0
MoO3 (P21/c) -1.909, 0
MoO3 (Pnma) -1.909, 0
Mo8O23 (P2/c) -1.918, +1
Mo9O26 (C2/c) -1.917, +1
Mo9O26 (P2/c) -1.916, +2
Mo5O14 (P21/c) -1.916, +9
Mo4O11 (P21/c) -1.921, +10
Mo9O25 (P2/c) -1.918, +10
SnO2 (Pbcn) -1.950, +11
MoO3 (Cmcm) -1.897, +12
Mo4O11 (Pna21) -1.917, +13
Mo4O11 (Pnma) -1.917, +13
Mo17O47 (P1) -1.914, +15
MoO2 (P21/c) -1.991, +24
SrMoO4 (P21/c) -2.631, +52
Mo3O8 (Cmmm) -1.881, +57
Mo3O8 (Cmmm) -1.869, +68
Mo2O5 (Pmmn) -1.885, +69
Sn2MoO6 (P42/mnm) -1.885, +94
Mo3O8 (P2/c) -1.841, +96
MoO2 (P42/mnm) -1.911, +103
SrMoO4 (C2/m) -2.574, +109
Mo6O11 (P-1) -1.893, +146
Sr2Sn3O8 (C2/m) -2.403, +256
SrSnO3 (Pnma) -2.573, +296
SrSnO3 (Imma) -2.569, +300
SrSnO3 (I4/mcm) -2.567, +302
SrMoO3 (C2/m) -2.585, +316
SrMoO3 (Imma) -2.585, +316
SrMoO3 (Pm-3m) -2.585, +316
Mo2O3 (R-3c) -1.782, +316
SrMo5O8 (P21/c) -2.093, +328
Sn2O3 (R-3) -1.689, +345
SnMo5O8 (P21/c) -1.735, +388
Sr4Sn3O10 (I4/mmm) -2.618, +411
Sr4Mo3O10 (Cmce) -2.643, +415
Sn3O4 (P42/mbc) -1.638, +428
Sn3O4 (Pbam) -1.638, +428
Sr3Sn2O7 (Cmcm) -2.662, +434
Sr3MoO6 (P1) -2.850, +453
Sr3Mo2O7 (I4/mmm) -2.667, +456
SnMo4O6 (P4/mbm) -1.673, +479
Sr3MoO6 (R-3) -2.814, +488
Sn5O6 (P21/c) -1.571, +523
Sr2SnO4 (P42/ncm) -2.727, +531
Sr2SnO4 (Pccn) -2.727, +531
Sr2SnO4 (Cmce) -2.726, +532
Sr2MoO4 (I4/mmm) -2.722, +559
SnO (P4/nmm) -1.431, +714
SnO (Cmce) -1.431, +714
SnO (Pca21) -1.421, +723
Sr4SnO6 (R-3c) -2.819, +793
SrO2 (C2/c) -2.176, +1176
SrO (Fm-3m) -3.050, +1180
SrO2 (I4/mmm) -2.169, +1183
SrO2 (C2/c) -2.169, +1183
SrO2 (Pnma) -2.159, +1193
SrO (Cmcm) -3.009, +1222
O2 (C2/m) 0.000, +1594
O2 (P41212) 0.000, +1594
Sn2Mo (P6222) -0.055, +2693
Sn (Fd-3m) 0.000, +2695
Sn (I41/amd) 0.037, +2732
Sn (Pm-3n) 0.063, +2758
Sn (I4/mmm) 0.085, +2781
SnMo3 (Pm-3n) -0.003, +2812
Mo (Im-3m) 0.000, +2855
SrSn4 (Cmcm) -0.346, +3183
Sr3SnO (Pm-3m) -1.703, +3275
SrSn3 (R-3m) -0.432, +3306
SrSn3 (P63/mmc) -0.429, +3309
Mo (Fm-3m) 0.476, +3331
Mo (P2/c) 0.551, +3406
SrSn2 (P63mc) -0.589, +3497
SrSn2 (P-3m1) -0.576, +3510
SrSn2 (Pnma) -0.545, +3541
Sr3Sn5 (Cmcm) -0.631, +3629
Sr2Sn3 (P4/mbm) -0.619, +3746
Sr3Sn4 (Cmcm) -0.646, +3838
Sr9Sn3O2 (P-3m1) -1.319, +3901
SrSn (Cmcm) -0.771, +4011
SrSn (Pnma) -0.755, +4027
Sr5Sn4 (C2/m) -0.729, +4284
Sr5Sn4 (Pnma) -0.712, +4301
Sr3Sn2 (P43212) -0.710, +4489
Sr5Sn3 (I4/mcm) -0.725, +4578
Sr5Sn3 (P63/mcm) -0.653, +4650
Sr9Sn5 (R-3) -0.698, +4679
Sr2Sn (Pnma) -0.714, +4763
Sr2Sn (Fm-3m) -0.688, +4789
Sr2Sn (P63/mmc) -0.675, +4802
Sr5Sn2 (C2/c) -0.555, +5121
Sr (Fm-3m) 0.000, +6868
Sr (P63/mmc) 0.002, +6870
Sr (P63/mmc) 0.004, +6872
Sr (Im-3m) 0.014, +6882

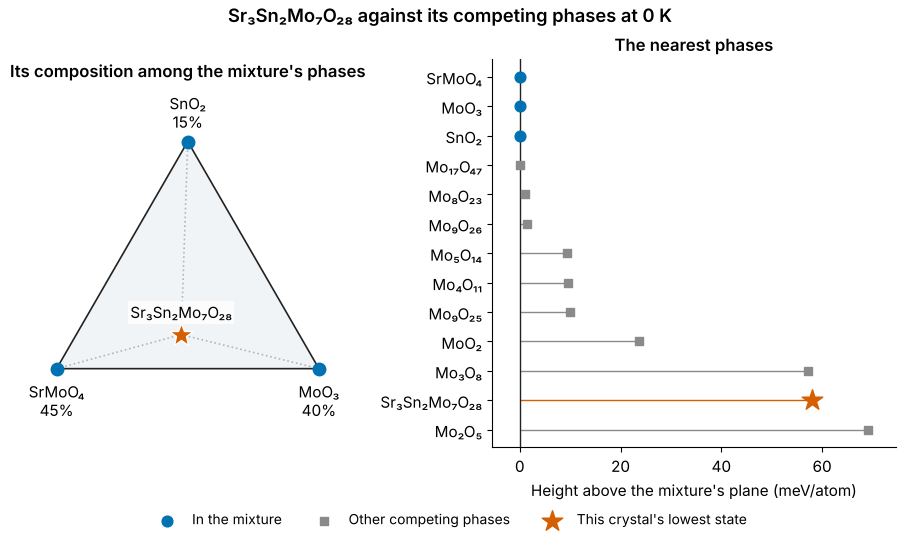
At 0 K the lowest state of Sr3Sn2Mo7O28 lies 58.0 meV/atom above the lowest mixture of the competing phases that were tried, which by shares of the atoms is 45% SrMoO4, 40% MoO3 and 15% SnO2. On the right, the lowest form of each nearby phase is set against a plane through the mixture's energies. With fewer phases than elements that plane isn't unique, so the other phases' heights depend on its choice.

## The polymorphs against temperature

A polymorph is one ordered structure, or one framework with all its orderings, and states of nearly the same structure count as one. Its free energy is its static energy, with the free energy of its own orderings if it has any, plus harmonic vibrations, which for a framework are interpolated between those of up to three orderings. The symmetry copies of a framework's lowest ordering don't count as entropy in it, though some may remain where its symmetry wasn't found. Polymorphs don't mix: at each temperature the crystal takes the one of lowest free energy. The harmonic estimate flatters floppy frameworks, above all when hot, and knows nothing of melting. Orderings are worked out for only a few frameworks at most, so any other polymorph has no entropy of mixing, and its free energy is an upper bound.

The polymorphs in order of free energy at 300 K, with the space group (at a tolerance of its own, so it can differ from the other tables') and the volume in Å³/atom of the lowest state, and the energy in meV per atom above the products: static, and then the free energy at 100, 300, 600 and 900 K:
F1, P1, 12.78: +58.0; +57.6, +57.8, +58.1, +58.7 (orderings of one framework)
S33, P1, 16.69: +71.8; +67.7, +60.4, +48.7, +37.5 (soft modes, so its free energy is rough)
S37, P1, 16.79: +72.8; +69.1, +62.3, +51.6, +41.3 (soft modes, so its free energy is rough)
S45, P1, 16.59: +74.6; +70.9, +64.1, +53.4, +43.1 (soft modes, so its free energy is rough)
S57, P1, 16.63: +75.8; +71.6, +64.2, +52.3, +40.8 (soft modes, so its free energy is rough)
S62, P1, 16.30: +76.2; +72.1, +64.6, +52.8, +41.5 (soft modes, so its free energy is rough)
S55, P1, 16.36: +75.5; +71.7, +65.0, +54.2, +43.9 (soft modes, so its free energy is rough)
S71, P1, 16.37: +76.9; +73.2, +66.4, +55.7, +45.4 (soft modes, so its free energy is rough)
S73, P1, 16.62: +77.1; +73.5, +66.8, +56.3, +46.2 (soft modes, so its free energy is rough)
S94, P1, 16.59: +78.5; +74.6, +67.6, +56.5, +45.9 (soft modes, so its free energy is rough)
S102, P1, 17.03: +79.3; +75.2, +67.8, +56.2, +45.0 (soft modes, so its free energy is rough)
S51, P1, 15.30: +75.2; +72.5, +68.0, +60.8, +54.1 (soft modes, so its free energy is rough)
S107, P1, 16.95: +79.5; +75.5, +68.4, +57.1, +46.2 (soft modes, so its free energy is rough)
S120, P1, 16.67: +80.9; +76.6, +68.8, +56.5, +44.5 (soft modes, so its free energy is rough)
S46, P1, 13.82: +74.8; +73.7, +72.0, +69.8, +67.8
S44, P1, 13.47: +74.3; +73.5, +72.5, +71.3, +70.4

Would Sr3Sn2Mo7O28 split into other compounds? At each temperature in K, its lowest polymorph, that polymorph's free energy in meV per atom above the products', so that it splits where this is positive, and the reaction:
0 (static): S1, +58.0; Sr3Sn2Mo7O28 → 3 SrMoO4 + 4 MoO3 + 2 SnO2
100: F1, +57.6; Sr3Sn2Mo7O28 → 3 SrMoO4 + 4 MoO3 + 2 SnO2
200: F1, +57.7; Sr3Sn2Mo7O28 → 3 SrMoO4 + 4 MoO3 + 2 SnO2
300: F1, +57.8; Sr3Sn2Mo7O28 → 3 SrMoO4 + 4 MoO3 + 2 SnO2
450: S33, +54.4; Sr3Sn2Mo7O28 → 3 SrMoO4 + 4 MoO3 + 2 SnO2
600: S33, +48.7; Sr3Sn2Mo7O28 → 3 SrMoO4 + 2 SnO2 + 4 MoO3
750: S33, +43.1; Sr3Sn2Mo7O28 → 3 SrMoO4 + 2 SnO2 + 4 MoO3
900: S33, +37.5; Sr3Sn2Mo7O28 → 3 SrMoO4 + 2 SnO2 + 4 MoO3

In this potential, at 100, 200, 300, 450, 600, 750 and 900 K Sr3Sn2Mo7O28 is unstable, and would split into MoO3, SnO2 and SrMoO4. The products are the lowest mixture of the competing phases at each temperature, as ordered harmonic solids or ideal gases at 1 bar. There are no liquids, so a temperature at which a gas appears is rough. They form no solid solutions, which flatters a hot crystal. Nothing here says how fast it would split.

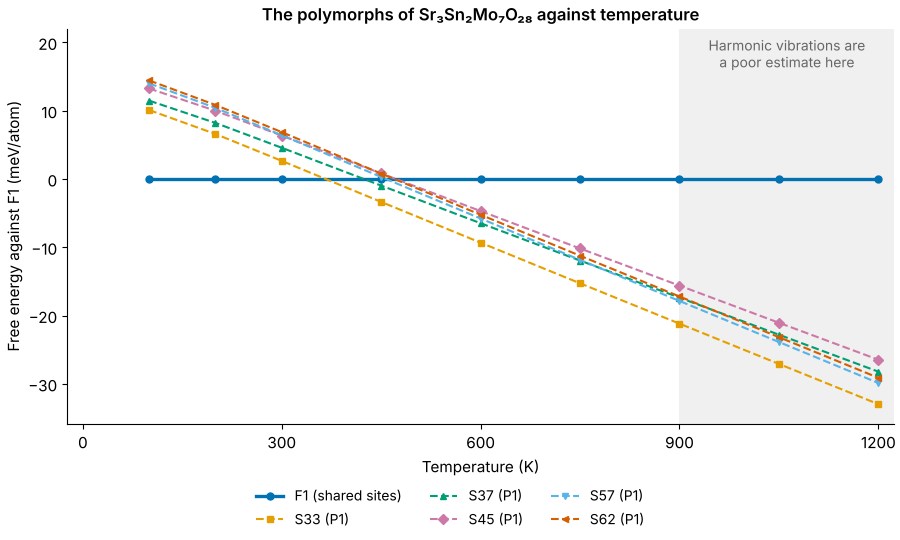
The free energies of the 6 polymorphs that come nearest to the lowest at some temperature up to 900 K, each with harmonic vibrations and any orderings of its own. The lowest is F1 from 100 to 300 K and S33 from 450 to 900 K. The next is S33 at 300 K, 2.6 meV/atom higher, and S57 at 900 K, 3.3 meV/atom higher. Dashed lines are rough: S33, S37, S45, S57 and S62 owe much to soft modes, where the harmonic estimate is poor.

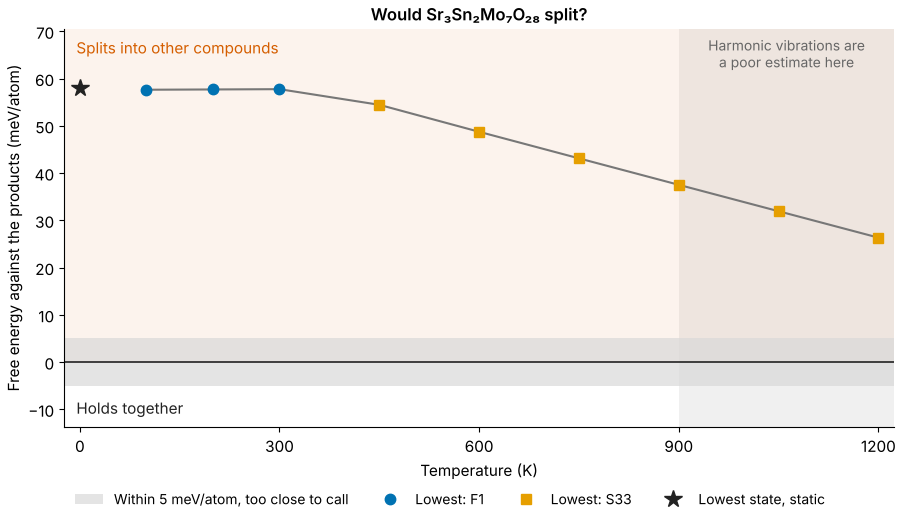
The free energy of the lowest polymorph against the lowest products at each temperature, in the learned potential with harmonic vibrations on both sides. It lies at +57.8 meV/atom at 300 K and +37.5 at 900 K. S33 owes much to soft modes, where the harmonic estimate is poor. The products are MoO3, SnO2 and SrMoO4 at 300 K, and the same at 900 K. They form no solid solutions, and nothing is allowed to melt.
